# The statistical mechanics of RbYbAu3

The nominal charges in RbYbAu3 are Rb +1, Yb +2 and Au -1. This works out the orderings within each of its polymorphs, which polymorph is lowest at each temperature, and whether it would split into other compounds. These energies come from a learned interatomic potential, not from DFT, and are for static structures at zero pressure. Heights are in meV per atom above the lowest state that the search found. A structure is given by its space group, its conventional cell in Å and degrees, and one atom of each site, with its Wyckoff position and fractional coordinates. Wave vectors and meshes refer to the primitive cell that was calculated, which isn't always the one printed. An atom's neighbours are those within 1.2 times the distance of its nearest, with each distance scaled by the two atoms' covalent radii, and any within the sum of those radii.

## Exchanges

The energy in eV to exchange two atoms and relax, from the cheapest to the dearest exchange tried:
In S1, in a cell of 40 atoms: Rb with Yb, 1.52 to 1.81.
In S2, in a cell of 30 atoms: Rb with Yb, 2.22 to 2.33.
In S3, in a cell of 30 atoms: Rb with Yb, 2.22 to 2.33.
In S4, in a cell of 30 atoms: Rb with Yb, 2.22 to 2.33.
In S5, in a cell of 30 atoms: Rb with Yb, 2.22 to 2.33.
In S6, in a cell of 30 atoms: Rb with Yb, 2.22 to 2.32.
In S7, in a cell of 30 atoms: Rb with Yb, 2.22 to 2.35.
In S8, in a cell of 30 atoms: Rb with Yb, 2.22 to 2.35.
In S9, in a cell of 30 atoms: Rb with Yb, 2.22 to 2.34.
In S10, in a cell of 30 atoms: Rb with Yb, 2.23 to 2.35.
In S11, in a cell of 30 atoms: Rb with Yb, 2.22 to 2.35.
In S12, in a cell of 30 atoms: Rb with Yb, 2.23 to 2.33.

## Competing phases

69 phases of these elements were relaxed in the same potential. They are known or predicted structures, some with an element swapped. The lowest mixture of them with the composition RbYbAu3, by shares of the atoms, with formation energies in eV per atom:
0.6000 of YbAu2 (I4/mmm), -0.7064
0.4000 of RbAu (P63/mmc), -0.1414
The mixture's formation energy is -0.4804 and that of the lowest state of RbYbAu3 is -0.4560 eV per atom, so the crystal lies 24.3 meV/atom above the mixture at 0 K, without zero-point energy. At 0 K in this potential, RbYbAu3 is unstable against decomposition into YbAu2 and RbAu. A competing phase that the list lacks would raise that height.

Other phases, with the space group that each started in, its formation energy in eV per atom and its height in meV per atom above that mixture's plane, which isn't unique, as the mixture has fewer phases than elements:
Rb5Au4 (P21/c) -0.128, 0
YbAu3 (Pmmn) -0.588, +6
Rb2Au3 (Immm) -0.158, +7
RbAu (Cmcm) -0.134, +7
Rb5Au3 (P4/ncc) -0.103, +9
Rb2Au3 (Cmce) -0.155, +10
Rb5Au4 (C2/m) -0.117, +11
RbAu (Pm-3m) -0.123, +18
Rb (I4/mmm) 0.000, +23
Rb (Fm-3m) 0.000, +23
Rb (P-1) 0.001, +24
Rb (Im-3m) 0.001, +24
Rb3Au4 (Cmcm) -0.132, +26
Rb3Au2 (I4/mmm) -0.090, +28
YbAu4 (I4/m) -0.496, +31
Rb4Au3 (R-3m) -0.091, +33
Rb2Au (I4/mmm) -0.067, +36
Yb2Au7 (Cmcm) -0.520, +38
Rb3Au (Cmcm) -0.045, +38
YbAu2 (Imma) -0.668, +38
Rb13Au2 (P-1) -0.015, +40
Rb5Au2 (C2/c) -0.050, +41
YbAu3 (P63/mmc) -0.550, +45
Rb4Au (Cmmm) -0.023, +48
Rb5Au6 (Cmmm) -0.100, +52
YbAu2 (P6/mmm) -0.652, +54
Rb7Au3 (P63mc) -0.040, +55
Rb2Au (I4/mcm) -0.047, +55
Rb3Au7 (Cmmm) -0.133, +56
YbAu3 (Fm-3m) -0.531, +64
Rb7Au4 (P-6m2) -0.041, +68
RbAu2 (P63/mmc) -0.111, +69
Rb7Au5 (C2/m) -0.048, +73
Rb6Au5 (C2/m) -0.052, +78
Rb8Au5 (C2/m) -0.035, +79
YbAu5 (F-43m) -0.398, +84
Yb3Au4 (R-3) -0.739, +95
RbAu2 (C2/m) -0.071, +109
RbAu3 (C2/m) -0.087, +113
YbAu6 (C2/c) -0.337, +114
Rb2Au7 (R-3m) -0.091, +116
YbAu5 (P6/mmm) -0.362, +121
Yb6Au23 (Fm-3m) -0.413, +124
RbAu5 (P6/mmm) -0.091, +129
YbAu (Cmcm) -0.774, +156
YbAu (P21/m) -0.773, +157
YbAu (Pnma) -0.773, +157
YbAu (Pm-3m) -0.767, +163
Rb2Au17 (R-3m) -0.004, +230
Au (Fm-3m) 0.000, +259
Au (Immm) 0.000, +259
Au (P63/mmc) 0.009, +268
Au (Cmcm) 0.009, +268
Yb5Au4 (P21/c) -0.720, +284
Yb5Au4 (Pnma) -0.720, +284
Yb3Au2 (P4/mbm) -0.678, +386
Yb3Au2 (R-3) -0.673, +391
Yb5Au3 (I4/mcm) -0.641, +456
Yb2Au (Pnma) -0.581, +572
Yb7Au3 (P63mc) -0.512, +686
Yb5Au2 (C2/c) -0.498, +719
Yb3Au (Pnma) -0.435, +830
Yb3Au (Cmcm) -0.432, +833
Yb (P63/mmc) 0.000, +1600
Yb (Fm-3m) 0.007, +1607
Yb (Im-3m) 0.010, +1610

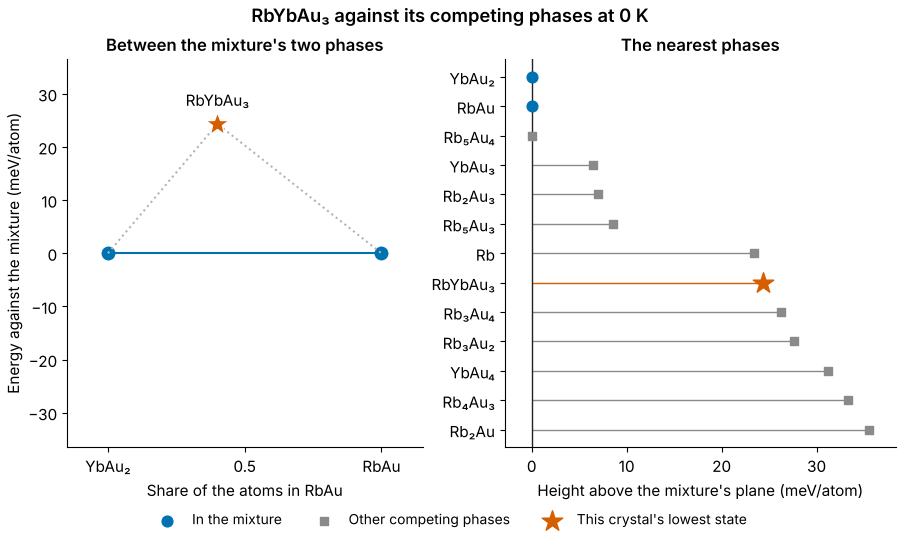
At 0 K the lowest state of RbYbAu3 lies 24.3 meV/atom above the lowest mixture of the competing phases that were tried, which by shares of the atoms is 60% YbAu2 and 40% RbAu. On the right, the lowest form of each nearby phase is set against a plane through the mixture's energies. With fewer phases than elements that plane isn't unique, so the other phases' heights depend on its choice.

## The polymorphs against temperature

A polymorph is one ordered structure, or one framework with all its orderings, and states of nearly the same structure count as one. Its free energy is its static energy, with the free energy of its own orderings if it has any, plus harmonic vibrations, which for a framework are interpolated between those of up to three orderings. The symmetry copies of a framework's lowest ordering don't count as entropy in it. Polymorphs don't mix: at each temperature the crystal takes the one of lowest free energy. The harmonic estimate flatters floppy frameworks, above all when hot, and knows nothing of melting. Orderings are worked out for only a few frameworks at most, so any other polymorph has no entropy of mixing, and its free energy is an upper bound.

The polymorphs in order of free energy at 300 K, with the space group (at a tolerance of its own, so it can differ from the other tables') and the volume in Å³/atom of the lowest state, and the energy in meV per atom above the products: static, and then the free energy at 100, 300, 600 and 900 K:
S1, Pmmn, 25.26: +24.4; +24.1, +25.6, +27.8, +30.1
S2, R-3m, 29.92: +36.1; +33.9, +31.7, +28.4, +25.1 (soft modes, so its free energy is rough)
S17, P-1, 30.17: +37.0; +34.9, +32.8, +29.7, +26.6 (soft modes, so its free energy is rough)
S21, P1, 29.64: +40.4; +38.0, +35.4, +31.4, +27.4 (soft modes, so its free energy is rough)
S23, P1, 29.70: +40.6; +38.2, +35.6, +31.6, +27.7 (soft modes, so its free energy is rough)
S22, P1, 29.63: +40.6; +38.2, +35.6, +31.7, +27.8 (soft modes, so its free energy is rough)
S16, Amm2, 25.45: +37.0; +36.5, +37.5, +39.0, +40.5
S24, Cm, 29.38: +44.6; +42.0, +38.9, +34.0, +29.1 (soft modes, so its free energy is rough)
S26, P1, 29.53: +45.1; +42.4, +39.2, +34.4, +29.6 (soft modes, so its free energy is rough)
S27, P1, 29.58: +45.2; +42.5, +39.3, +34.4, +29.5 (soft modes, so its free energy is rough)
S29, P1, 29.52: +46.9; +44.1, +40.8, +35.7, +30.6 (soft modes, so its free energy is rough)
S30, P1, 29.37: +47.5; +44.6, +41.0, +35.6, +30.1 (soft modes, so its free energy is rough)
S32, P1, 29.55: +48.1; +45.4, +42.0, +37.0, +32.0 (soft modes, so its free energy is rough)
S34, Pm, 25.62: +49.0; +48.3, +48.9, +49.8, +50.6
The gases considered don't include Rb vapour, so the hot values may put the products too high, and the crystal too stable.

Would RbYbAu3 split into other compounds? At each temperature in K, its lowest polymorph, that polymorph's free energy in meV per atom above the products', so that it splits where this is positive, and the reaction:
0 (static): S1, +24.3; RbYbAu3 → YbAu2 + RbAu
100: S1, +24.1; 5 RbYbAu3 → 4 YbAu2 + YbAu3 + Rb5Au4
200: S1, +24.8; 5 RbYbAu3 → 4 YbAu2 + YbAu3 + Rb5Au4
300: S1, +25.6; 5 RbYbAu3 → 4 YbAu2 + YbAu3 + Rb5Au4
450: S1, +26.7; 5 RbYbAu3 → 4 YbAu2 + YbAu3 + Rb5Au4
600: S1, +27.8; 5 RbYbAu3 → 4 YbAu2 + YbAu3 + Rb5Au4
750: S2, +26.8; 5 RbYbAu3 → 4 YbAu2 + YbAu3 + Rb5Au4
900: S2, +25.1; 5 RbYbAu3 → 4 YbAu2 + YbAu3 + Rb5Au4
The gases considered don't include Rb vapour, so the hot rows may put the products too high, and the crystal too stable.

In this potential, at 100, 200, 300, 450, 600, 750 and 900 K RbYbAu3 is unstable, and would split into Rb5Au4, YbAu2 and YbAu3. The products are the lowest mixture of the competing phases at each temperature, as ordered harmonic solids or ideal gases at 1 bar. There are no liquids, so a temperature at which a gas appears is rough. They form no solid solutions, which flatters a hot crystal. Nothing here says how fast it would split. Among the products at 0 K, RbAu came from a known structure with an element swapped.

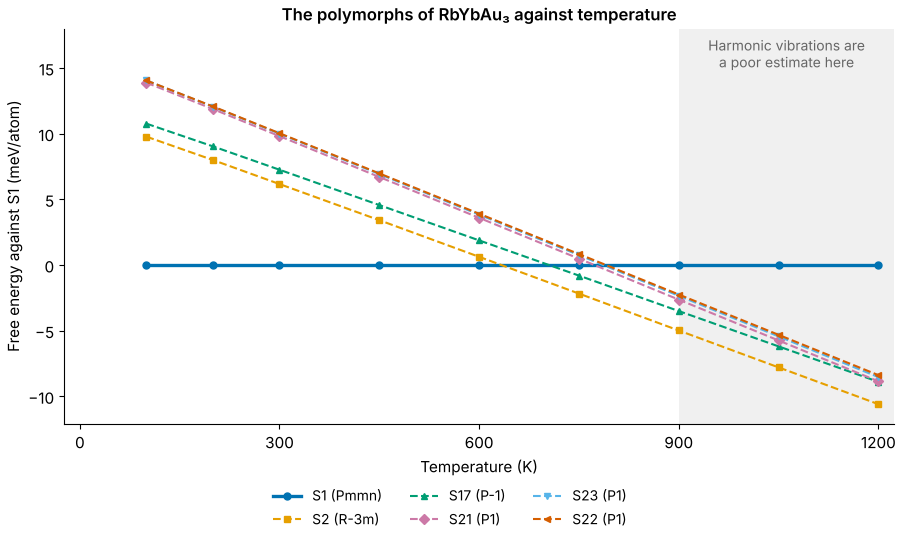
The free energies of the 6 polymorphs that come nearest to the lowest at some temperature up to 900 K, each with harmonic vibrations and any orderings of its own. The lowest is S1 from 100 to 600 K and S2 from 750 to 900 K. The next is S2 at 300 K, 6.2 meV/atom higher, and S17 at 900 K, 1.5 meV/atom higher. Dashed lines are rough: S2, S17, S21, S23 and S22 owe much to soft modes, where the harmonic estimate is poor.

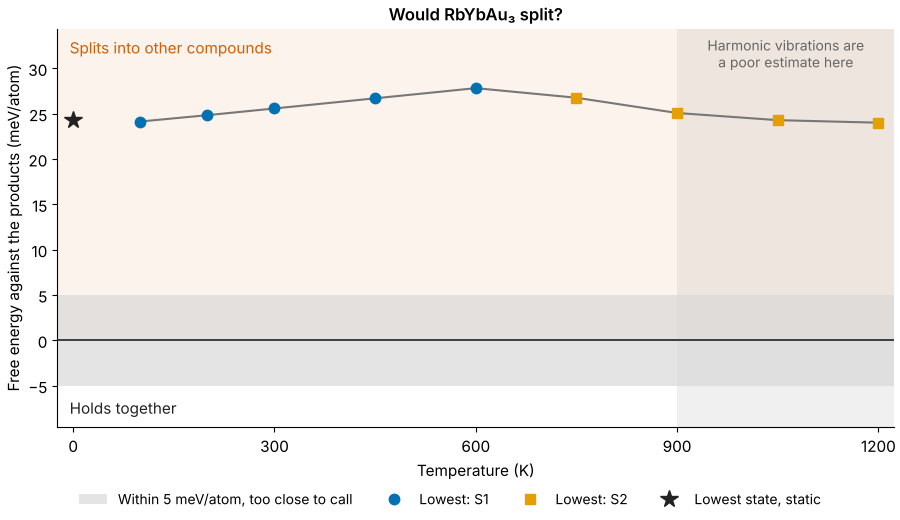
The free energy of the lowest polymorph against the lowest products at each temperature, in the learned potential with harmonic vibrations on both sides. It lies at +25.6 meV/atom at 300 K and +25.1 at 900 K. S2 owes much to soft modes, where the harmonic estimate is poor. The products are Rb5Au4, YbAu2 and YbAu3 at 300 K, and the same at 900 K. By 1200 K they are Rb and YbAu3. They form no solid solutions, and nothing is allowed to melt.
